# Absorption with the atoms in motion: Sr2CdSi6Pb3O18, polymorph F1

The nominal charges in Sr2CdSi6Pb3O18 are Sr +2, Cd +2, Si +4, Pb +2 and O -2.

## Absorption with the atoms in motion, of Sr2CdSi6Pb3O18 in polymorph F1

Structure: F1-1 (P-1), 60 atoms, which stands for 58% of the polymorph's weight at 300 K; these results are for that ordering alone

Displacing a supercell's atoms lets light drive transitions that the static crystal forbids, by momentum or by symmetry, and it shifts and smears the allowed ones. So the independent-particle spectrum of the main supercell of 120 atoms, from the calculation of the gap against temperature, is compared at rest and as displaced for 300 K. Each is VASP's, in r²SCAN+rVV10 at the held density, on a 2×2×2 mesh of 4 distinct wave vectors, with Gaussians of 0.1 eV. It is used up to 8.19 eV, within which the empty bands cover every transition. The density comes from one wave vector and the mesh need not have the crystal's symmetry, so directions that should be alike can differ a little.

### At rest

The least gap on the mesh is 4.1946 eV. VASP printed these diagonal components:

```
  frequency dependent IMAGINARY DIELECTRIC FUNCTION (independent particle, no local field effects) density-density
     E(ev)      X         Y         Z
    3.000000    0.000000    0.000000    0.000000
    3.100000    0.000000    0.000000    0.000000
    3.200000    0.000000    0.000000    0.000000
    3.300000    0.000000    0.000000    0.000000
    3.400000    0.000000    0.000000    0.000000
    3.500000    0.000000    0.000000    0.000000
    3.600000    0.000000    0.000000    0.000000
    3.700000    0.000000    0.000000    0.000000
    3.800000    0.000000    0.000000    0.000000
    3.900000    0.000001    0.000001    0.000001
    4.000000    0.000198    0.000188    0.000259
    4.100000    0.006978    0.008713    0.008247
    4.200000    0.041135    0.071672    0.051054
    4.300000    0.054763    0.129329    0.138105
    4.400000    0.072432    0.171741    0.274621
    4.500000    0.154784    0.275516    0.313997
    4.600000    0.154833    0.286666    0.243386
    4.700000    0.267569    0.207297    0.236023
    4.800000    0.624559    0.278295    0.428380
    4.900000    0.697740    0.520655    0.649837
    5.000000    0.843751    0.625709    1.276587
    5.100000    1.146658    0.708018    2.173273
    5.200000    1.144202    0.757794    2.168626
    5.300000    1.165191    1.058267    1.947647
    5.400000    1.477832    1.133312    2.189980
    5.500000    1.806066    1.412418    2.396345
    5.600000    2.042274    1.627434    2.828220
    5.700000    2.146292    1.930720    3.174144
    5.800000    2.810400    2.470173    2.862127
    5.900000    3.292026    3.109512    2.690887
    6.000000    2.997045    3.115524    2.820198
    6.100000    3.198036    3.070301    2.809732
    6.200000    3.333939    3.057669    3.046196
    6.300000    3.751398    3.351030    3.189650
    6.400000    4.218676    3.376645    2.873782
    6.500000    4.203858    3.243544    2.916685
    6.600000    4.055526    2.875360    2.468128
    6.700000    4.671831    2.821603    2.334421
    6.800000    5.505655    3.204210    2.902844
    6.900000    5.473909    3.655287    3.385284
    7.000000    4.807819    4.050805    3.525954
    7.100000    4.613313    4.036621    3.129835
    7.200000    4.580923    3.942781    2.803185
    7.300000    4.194279    4.082948    2.659624
    7.400000    4.236103    3.854952    2.621140
    7.500000    4.041820    3.431942    2.505388
    7.600000    3.529247    3.366402    2.280334
    7.700000    3.391188    3.484706    2.134702
    7.800000    3.455401    3.053221    1.988196
    7.900000    3.046246    2.755008    1.901803
    8.000000    2.768994    2.689070    1.991347
    8.100000    2.837823    2.711217    2.120897
```

### At 300 K, pattern 1, forward

The least gap on the mesh is 3.9092 eV. VASP printed these diagonal components:

```
  frequency dependent IMAGINARY DIELECTRIC FUNCTION (independent particle, no local field effects) density-density
     E(ev)      X         Y         Z
    3.000000    0.000000    0.000000    0.000000
    3.100000    0.000000    0.000000    0.000000
    3.200000    0.000000    0.000000    0.000000
    3.300000    0.000000    0.000000    0.000000
    3.400000    0.000000    0.000000    0.000000
    3.500000    0.000000    0.000000    0.000000
    3.600000    0.000000    0.000000    0.000001
    3.700000    0.000091    0.000027    0.000254
    3.800000    0.002567    0.000844    0.007368
    3.900000    0.012107    0.006261    0.033790
    4.000000    0.028488    0.034714    0.052610
    4.100000    0.061388    0.080551    0.069115
    4.200000    0.089371    0.115368    0.091997
    4.300000    0.145309    0.183450    0.187232
    4.400000    0.170893    0.228766    0.227893
    4.500000    0.293367    0.268584    0.278831
    4.600000    0.470663    0.297110    0.469351
    4.700000    0.536871    0.354544    0.841851
    4.800000    0.695264    0.487916    1.299413
    4.900000    0.789544    0.601070    1.647454
    5.000000    0.947855    0.728858    1.695291
    5.100000    1.131363    0.830076    1.764531
    5.200000    1.414516    1.109801    1.825363
    5.300000    1.767469    1.498976    1.757458
    5.400000    2.019275    1.792412    1.826852
    5.500000    2.092043    2.066298    2.263646
    5.600000    2.174009    2.104940    2.580106
    5.700000    2.434937    2.004486    2.375227
    5.800000    2.599705    2.229851    2.318152
    5.900000    2.706619    2.353904    2.408356
    6.000000    2.865857    2.425809    2.522876
    6.100000    2.966544    2.526358    2.721095
    6.200000    3.076977    2.747945    2.675366
    6.300000    3.115460    2.810535    2.556585
    6.400000    3.439955    2.739503    2.405270
    6.500000    4.034577    2.859325    2.416510
    6.600000    4.106921    2.937226    2.535089
    6.700000    4.118897    2.888118    2.659580
    6.800000    4.323354    3.061953    2.745681
    6.900000    4.258948    3.286344    2.783797
    7.000000    3.986219    3.497627    2.935614
    7.100000    4.093354    3.583546    3.033893
    7.200000    4.033936    3.591201    2.922093
    7.300000    3.929802    3.591212    2.808672
    7.400000    3.847865    3.526035    2.809509
    7.500000    3.675454    3.432934    2.696885
    7.600000    3.693236    3.322368    2.527673
    7.700000    3.601728    3.169004    2.371123
    7.800000    3.441357    3.071337    2.476139
    7.900000    3.175958    2.878042    2.519597
    8.000000    2.945795    2.764943    2.425758
    8.100000    2.948833    2.677336    2.287022
```

### At 300 K, pattern 1, reversed

The least gap on the mesh is 3.5820 eV. VASP printed these diagonal components:

```
  frequency dependent IMAGINARY DIELECTRIC FUNCTION (independent particle, no local field effects) density-density
     E(ev)      X         Y         Z
    3.000000    0.000000    0.000000    0.000000
    3.100000    0.000000    0.000000    0.000000
    3.200000    0.000000    0.000000    0.000000
    3.300000    0.000001    0.000005    0.000003
    3.400000    0.000078    0.000572    0.000404
    3.500000    0.001821    0.011654    0.008116
    3.600000    0.009519    0.046888    0.031175
    3.700000    0.022140    0.061988    0.051939
    3.800000    0.052582    0.069320    0.086162
    3.900000    0.088811    0.128960    0.114574
    4.000000    0.094110    0.147043    0.151233
    4.100000    0.106052    0.134406    0.140138
    4.200000    0.148829    0.198607    0.185815
    4.300000    0.175464    0.277649    0.276963
    4.400000    0.273137    0.274286    0.338339
    4.500000    0.442325    0.250074    0.356215
    4.600000    0.557512    0.303971    0.485797
    4.700000    0.706804    0.393187    0.677553
    4.800000    0.809865    0.535497    0.981957
    4.900000    0.855446    0.777879    1.343380
    5.000000    0.996601    0.920221    1.729742
    5.100000    1.312607    1.138097    2.188509
    5.200000    1.700714    1.294921    2.315887
    5.300000    1.998009    1.645751    2.669249
    5.400000    2.212059    1.846474    2.808005
    5.500000    2.387546    2.032026    2.833345
    5.600000    2.508598    2.337057    2.667555
    5.700000    2.520957    2.446822    2.554309
    5.800000    2.639237    2.596292    2.694670
    5.900000    2.835614    2.861580    3.072792
    6.000000    3.020756    3.178118    3.156995
    6.100000    3.260162    3.281600    2.927305
    6.200000    3.517205    3.136176    2.845449
    6.300000    3.634772    3.291927    3.104831
    6.400000    3.767405    3.343643    3.046806
    6.500000    4.225978    3.341578    2.840757
    6.600000    4.759180    3.366592    2.676087
    6.700000    5.170681    3.552402    2.736638
    6.800000    5.227265    3.650181    2.936110
    6.900000    4.958003    3.691916    2.845336
    7.000000    4.882053    3.724862    2.814523
    7.100000    4.559880    3.693903    2.644906
    7.200000    4.055930    3.535759    2.442403
    7.300000    3.795484    3.363289    2.417858
    7.400000    3.678774    3.261878    2.374899
    7.500000    3.496748    3.150960    2.266507
    7.600000    3.350227    3.169775    2.175636
    7.700000    3.152487    3.050894    2.184765
    7.800000    3.054621    2.956545    2.288539
    7.900000    2.910200    2.846072    2.177230
    8.000000    2.820903    2.723794    2.116392
    8.100000    2.553590    2.649004    2.245079
```

### At 300 K, pattern 2, forward

The least gap on the mesh is 3.8924 eV. VASP printed these diagonal components:

```
  frequency dependent IMAGINARY DIELECTRIC FUNCTION (independent particle, no local field effects) density-density
     E(ev)      X         Y         Z
    3.000000    0.000000    0.000000    0.000000
    3.100000    0.000000    0.000000    0.000000
    3.200000    0.000000    0.000000    0.000000
    3.300000    0.000000    0.000000    0.000000
    3.400000    0.000000    0.000000    0.000000
    3.500000    0.000000    0.000000    0.000000
    3.600000    0.000001    0.000004    0.000002
    3.700000    0.000225    0.000604    0.000292
    3.800000    0.005056    0.012448    0.005860
    3.900000    0.019535    0.045349    0.022844
    4.000000    0.027943    0.059385    0.051327
    4.100000    0.043094    0.059375    0.111336
    4.200000    0.071759    0.087461    0.203816
    4.300000    0.111455    0.155825    0.238206
    4.400000    0.233450    0.223897    0.226784
    4.500000    0.406262    0.305656    0.258680
    4.600000    0.464987    0.324573    0.390886
    4.700000    0.658736    0.400228    0.742557
    4.800000    0.745491    0.457284    1.167011
    4.900000    0.803130    0.587221    1.393573
    5.000000    0.950482    0.837686    1.506650
    5.100000    1.100384    0.996561    1.824007
    5.200000    1.188143    1.076736    1.986925
    5.300000    1.460566    1.318902    2.354117
    5.400000    1.898352    1.512369    2.868251
    5.500000    2.115379    1.694023    2.865905
    5.600000    2.174524    1.914972    2.675162
    5.700000    2.291720    2.190448    2.711954
    5.800000    2.580913    2.424447    2.758221
    5.900000    2.823490    2.686041    2.542134
    6.000000    3.061838    2.897386    2.575804
    6.100000    3.293877    2.905339    2.592102
    6.200000    3.497682    2.863338    2.626669
    6.300000    3.922916    3.025732    2.682142
    6.400000    4.055328    3.093999    2.782730
    6.500000    4.099028    3.068263    2.919890
    6.600000    4.069550    3.095700    2.892700
    6.700000    4.128319    3.177834    2.721093
    6.800000    4.653889    3.295002    2.695418
    6.900000    4.894362    3.554091    2.777559
    7.000000    4.639742    3.742702    2.896587
    7.100000    4.309340    3.757681    2.827615
    7.200000    4.130949    3.841318    2.773691
    7.300000    3.932526    3.813743    2.703220
    7.400000    3.741953    3.598744    2.621374
    7.500000    3.511865    3.584856    2.575080
    7.600000    3.310617    3.609450    2.435283
    7.700000    3.115580    3.444533    2.429406
    7.800000    2.903503    3.228901    2.382135
    7.900000    2.921100    2.988298    2.319032
    8.000000    2.988158    2.863732    2.325739
    8.100000    2.909129    2.843189    2.276725
```

### At 300 K, pattern 2, reversed

The least gap on the mesh is 3.8725 eV. VASP printed these diagonal components:

```
  frequency dependent IMAGINARY DIELECTRIC FUNCTION (independent particle, no local field effects) density-density
     E(ev)      X         Y         Z
    3.000000    0.000000    0.000000    0.000000
    3.100000    0.000000    0.000000    0.000000
    3.200000    0.000000    0.000000    0.000000
    3.300000    0.000000    0.000000    0.000000
    3.400000    0.000000    0.000000    0.000000
    3.500000    0.000000    0.000000    0.000000
    3.600000    0.000001    0.000005    0.000007
    3.700000    0.000159    0.000552    0.000785
    3.800000    0.003349    0.010358    0.015356
    3.900000    0.015215    0.048385    0.072194
    4.000000    0.027197    0.088696    0.145896
    4.100000    0.050801    0.122445    0.163638
    4.200000    0.119479    0.187355    0.183884
    4.300000    0.238954    0.268781    0.260072
    4.400000    0.351892    0.365649    0.373142
    4.500000    0.402998    0.393053    0.433938
    4.600000    0.483822    0.401559    0.502530
    4.700000    0.585168    0.443507    0.720346
    4.800000    0.753443    0.509373    1.177161
    4.900000    0.898552    0.650987    1.611797
    5.000000    1.069104    0.853590    1.953038
    5.100000    1.220057    1.011848    2.019770
    5.200000    1.438658    1.238724    2.020605
    5.300000    1.724177    1.417072    2.061441
    5.400000    1.836660    1.647439    2.193542
    5.500000    1.980772    2.012871    2.448016
    5.600000    2.362169    2.358742    2.556229
    5.700000    2.641475    2.488375    2.592602
    5.800000    2.813749    2.605468    2.750748
    5.900000    2.949131    2.944814    2.751330
    6.000000    3.194434    3.214573    2.668247
    6.100000    3.371475    3.219533    2.631217
    6.200000    3.499533    3.005378    2.651062
    6.300000    3.705720    2.931014    2.705013
    6.400000    3.835525    2.950114    2.731324
    6.500000    4.206537    3.061002    2.702764
    6.600000    4.520065    3.154462    2.690967
    6.700000    4.699129    3.378147    2.683204
    6.800000    5.037102    3.655142    2.863708
    6.900000    4.804069    3.619834    2.959989
    7.000000    4.349256    3.487312    2.859336
    7.100000    3.992039    3.532824    2.638292
    7.200000    4.009183    3.556913    2.586834
    7.300000    4.086875    3.302241    2.525235
    7.400000    4.145256    3.156871    2.456818
    7.500000    4.039387    3.081293    2.351964
    7.600000    3.721290    3.006126    2.273147
    7.700000    3.475068    2.997897    2.231800
    7.800000    3.267234    3.022403    2.243672
    7.900000    2.979333    2.990833    2.284682
    8.000000    2.812996    2.863583    2.278542
    8.100000    2.631597    2.660995    2.248554
```

### The onset and the weight

VASP's data file has the same curves more finely. Averaged over the three directions, over steps of 0.02 eV, and over each pair of arrangements, they are:

```
E (eV), at rest, pattern 1, pattern 2
3.38 0.0000 0.0001 0.0000
3.40 0.0000 0.0002 0.0000
3.42 0.0000 0.0004 0.0000
3.44 0.0000 0.0007 0.0000
3.46 0.0000 0.0013 0.0000
3.48 0.0000 0.0023 0.0000
3.50 0.0000 0.0036 0.0000
3.52 0.0000 0.0054 0.0000
3.54 0.0000 0.0075 0.0000
3.56 0.0000 0.0099 0.0000
3.58 0.0000 0.0123 0.0000
3.60 0.0000 0.0146 0.0000
3.62 0.0000 0.0166 0.0000
3.64 0.0000 0.0182 0.0000
3.66 0.0000 0.0197 0.0001
3.68 0.0000 0.0211 0.0002
3.70 0.0000 0.0228 0.0004
3.72 0.0000 0.0247 0.0009
3.74 0.0000 0.0271 0.0018
3.76 0.0000 0.0299 0.0033
3.78 0.0000 0.0330 0.0056
3.80 0.0000 0.0365 0.0088
3.82 0.0000 0.0406 0.0131
3.84 0.0000 0.0454 0.0183
3.86 0.0000 0.0510 0.0242
3.88 0.0000 0.0573 0.0306
3.90 0.0000 0.0641 0.0372
3.92 0.0000 0.0705 0.0438
3.94 0.0000 0.0761 0.0501
3.96 0.0000 0.0803 0.0561
3.98 0.0001 0.0831 0.0616
4.00 0.0002 0.0847 0.0667
4.02 0.0005 0.0857 0.0714
4.04 0.0012 0.0871 0.0759
4.06 0.0024 0.0895 0.0805
4.08 0.0046 0.0933 0.0857
4.10 0.0081 0.0987 0.0919
4.12 0.0134 0.1054 0.0992
4.14 0.0209 0.1130 0.1079
4.16 0.0306 0.1210 0.1181
4.18 0.0420 0.1294 0.1297
4.20 0.0546 0.1384 0.1424
4.22 0.0673 0.1488 0.1558
4.24 0.0793 0.1612 0.1698
4.26 0.0899 0.1757 0.1839
4.28 0.0991 0.1916 0.1980
4.30 0.1074 0.2076 0.2123
4.32 0.1160 0.2220 0.2271
4.34 0.1261 0.2335 0.2428
4.36 0.1388 0.2418 0.2597
4.38 0.1546 0.2475 0.2775
4.40 0.1730 0.2523 0.2958
4.42 0.1927 0.2579 0.3136
4.44 0.2119 0.2663 0.3301
4.46 0.2284 0.2786 0.3446
4.48 0.2407 0.2950 0.3567
4.50 0.2478 0.3150 0.3667
4.52 0.2497 0.3375 0.3755
4.54 0.2474 0.3608 0.3846
4.56 0.2421 0.3843 0.3955
4.58 0.2353 0.4075 0.4097
4.60 0.2284 0.4308 0.4284
4.62 0.2224 0.4554 0.4520
4.64 0.2185 0.4824 0.4807
4.66 0.2183 0.5129 0.5141
4.68 0.2240 0.5472 0.5515
4.70 0.2376 0.5853 0.5919
4.72 0.2614 0.6265 0.6342
4.74 0.2961 0.6698 0.6772
4.76 0.3405 0.7139 0.7200
4.78 0.3912 0.7580 0.7615
4.80 0.4435 0.8016 0.8015
4.82 0.4923 0.8446 0.8400
4.84 0.5341 0.8867 0.8774
4.86 0.5680 0.9276 0.9145
4.88 0.5961 0.9663 0.9521
4.90 0.6230 1.0023 0.9910
4.92 0.6546 1.0354 1.0314
4.94 0.6965 1.0666 1.0730
4.96 0.7532 1.0981 1.1149
4.98 0.8269 1.1321 1.1558
5.00 0.9160 1.1700 1.1950
5.02 1.0155 1.2122 1.2319
5.04 1.1170 1.2575 1.2669
5.06 1.2104 1.3039 1.3001
5.08 1.2869 1.3498 1.3319
5.10 1.3412 1.3941 1.3620
5.12 1.3722 1.4367 1.3900
5.14 1.3834 1.4784 1.4159
5.16 1.3804 1.5204 1.4403
5.18 1.3697 1.5640 1.4649
5.20 1.3571 1.6104 1.4919
5.22 1.3473 1.6608 1.5241
5.24 1.3441 1.7152 1.5632
5.26 1.3498 1.7730 1.6100
5.28 1.3656 1.8320 1.6640
5.30 1.3909 1.8892 1.7228
5.32 1.4241 1.9412 1.7836
5.34 1.4630 1.9860 1.8429
5.36 1.5059 2.0233 1.8981
5.38 1.5518 2.0549 1.9480
5.40 1.6005 2.0843 1.9925
5.42 1.6520 2.1151 2.0332
5.44 1.7056 2.1500 2.0718
5.46 1.7606 2.1901 2.1099
5.48 1.8161 2.2341 2.1482
5.50 1.8716 2.2789 2.1861
5.52 1.9277 2.3206 2.2226
5.54 1.9851 2.3550 2.2565
5.56 2.0444 2.3792 2.2873
5.58 2.1052 2.3921 2.3149
5.60 2.1658 2.3949 2.3403
5.62 2.2241 2.3910 2.3649
5.64 2.2783 2.3847 2.3908
5.66 2.3278 2.3804 2.4193
5.68 2.3734 2.3816 2.4513
5.70 2.4171 2.3899 2.4862
5.72 2.4619 2.4055 2.5228
5.74 2.5113 2.4270 2.5592
5.76 2.5687 2.4529 2.5939
5.78 2.6365 2.4818 2.6260
5.80 2.7147 2.5131 2.6554
5.82 2.7991 2.5471 2.6825
5.84 2.8821 2.5839 2.7078
5.86 2.9535 2.6235 2.7322
5.88 3.0042 2.6649 2.7569
5.90 3.0293 2.7064 2.7830
5.92 3.0306 2.7457 2.8111
5.94 3.0158 2.7813 2.8416
5.96 2.9962 2.8121 2.8736
5.98 2.9817 2.8385 2.9054
6.00 2.9783 2.8616 2.9351
6.02 2.9858 2.8824 2.9607
6.04 2.9995 2.9015 2.9804
6.06 3.0130 2.9189 2.9936
6.08 3.0221 2.9342 3.0004
6.10 3.0259 2.9470 3.0021
6.12 3.0285 2.9574 3.0008
6.14 3.0365 2.9663 2.9996
6.16 3.0567 2.9754 3.0016
6.18 3.0936 2.9862 3.0094
6.20 3.1467 3.0001 3.0244
6.22 3.2111 3.0171 3.0464
6.24 3.2787 3.0363 3.0738
6.26 3.3412 3.0555 3.1040
6.28 3.3924 3.0724 3.1342
6.30 3.4299 3.0854 3.1618
6.32 3.4546 3.0939 3.1854
6.34 3.4697 3.0992 3.2043
6.36 3.4786 3.1038 3.2190
6.38 3.4846 3.1111 3.2307
6.40 3.4897 3.1243 3.2416
6.42 3.4946 3.1453 3.2540
6.44 3.4980 3.1744 3.2700
6.46 3.4960 3.2098 3.2908
6.48 3.4830 3.2483 3.3158
6.50 3.4534 3.2862 3.3428
6.52 3.4045 3.3199 3.3681
6.54 3.3383 3.3473 3.3881
6.56 3.2632 3.3681 3.4004
6.58 3.1911 3.3837 3.4048
6.60 3.1346 3.3969 3.4038
6.62 3.1038 3.4111 3.4017
6.64 3.1036 3.4294 3.4033
6.66 3.1346 3.4538 3.4131
6.68 3.1938 3.4849 3.4335
6.70 3.2772 3.5212 3.4652
6.72 3.3800 3.5594 3.5070
6.74 3.4972 3.5955 3.5556
6.76 3.6229 3.6252 3.6070
6.78 3.7498 3.6460 3.6563
6.80 3.8700 3.6569 3.6994
6.82 3.9753 3.6592 3.7333
6.84 4.0593 3.6557 3.7565
6.86 4.1188 3.6492 3.7691
6.88 4.1545 3.6426 3.7724
6.90 4.1707 3.6375 3.7679
6.92 4.1737 3.6349 3.7572
6.94 4.1694 3.6347 3.7410
6.96 4.1608 3.6362 3.7196
6.98 4.1477 3.6384 3.6932
7.00 4.1276 3.6400 3.6623
7.02 4.0981 3.6398 3.6281
7.04 4.0595 3.6368 3.5928
7.06 4.0147 3.6300 3.5595
7.08 3.9690 3.6185 3.5312
7.10 3.9270 3.6012 3.5101
7.12 3.8911 3.5773 3.4971
7.14 3.8606 3.5468 3.4909
7.16 3.8328 3.5105 3.4886
7.18 3.8049 3.4707 3.4870
7.20 3.7756 3.4304 3.4828
7.22 3.7452 3.3935 3.4743
7.24 3.7154 3.3628 3.4603
7.26 3.6882 3.3404 3.4413
7.28 3.6648 3.3261 3.4186
7.30 3.6459 3.3179 3.3940
7.32 3.6308 3.3122 3.3692
7.34 3.6182 3.3051 3.3459
7.36 3.6058 3.2930 3.3245
7.38 3.5907 3.2744 3.3051
7.40 3.5702 3.2496 3.2869
7.42 3.5416 3.2207 3.2690
7.44 3.5029 3.1910 3.2508
7.46 3.4533 3.1633 3.2319
7.48 3.3934 3.1396 3.2119
7.50 3.3262 3.1201 3.1906
7.52 3.2563 3.1042 3.1676
7.54 3.1898 3.0902 3.1426
7.56 3.1325 3.0758 3.1157
7.58 3.0887 3.0594 3.0875
7.60 3.0595 3.0396 3.0594
7.62 3.0428 3.0162 3.0327
7.64 3.0341 2.9904 3.0084
7.66 3.0277 2.9643 2.9869
7.68 3.0185 2.9407 2.9675
7.70 3.0031 2.9221 2.9490
7.72 2.9802 2.9096 2.9302
7.74 2.9505 2.9023 2.9101
7.76 2.9153 2.8975 2.8882
7.78 2.8757 2.8916 2.8650
7.80 2.8320 2.8810 2.8413
7.82 2.7838 2.8639 2.8183
7.84 2.7313 2.8403 2.7968
7.86 2.6758 2.8120 2.7778
7.88 2.6200 2.7815 2.7613
7.90 2.5682 2.7513 2.7473
7.92 2.5251 2.7231 2.7353
7.94 2.4944 2.6974 2.7244
7.96 2.4778 2.6741 2.7136
7.98 2.4750 2.6528 2.7020
8.00 2.4836 2.6330 2.6886
8.02 2.4998 2.6148 2.6728
8.04 2.5191 2.5983 2.6545
8.06 2.5374 2.5836 2.6346
8.08 2.5507 2.5709 2.6142
8.10 2.5560 2.5603 2.5952
8.12 2.5510 2.5519 2.5787
8.14 2.5349 2.5458 2.5652
8.16 2.5087 2.5419 2.5541
```

Each is summed from zero, a row standing for 0.01 eV on either side, and the table gives the photon energy by which the area reaches each value. Areas are used since the mesh leaves spikes in the curve itself.

| Area under ε₂ from zero (eV) | Reached at rest by (eV) | At 300 K, pattern 1 (eV) | At 300 K, pattern 2 (eV) | Shift (meV) |
| --- | --- | --- | --- | --- |
| 0.01 | 4.287 | 3.889 | 4.032 | −326 ± 72 |
| 0.03 | 4.428 | 4.126 | 4.220 | −255 ± 47 |
| 0.1 | 4.727 | 4.476 | 4.490 | −244 ± 7 |
| 0.3 | 5.045 | 4.843 | 4.844 | −201 ± 1 |
| 1 | 5.519 | 5.343 | 5.360 | −168 ± 9 |
| 3 | 6.247 | 6.140 | 6.144 | −105 ± 2 |

The area in each window, in eV, shows how the motion changes the absorption there.

| Window (eV) | At rest | At 300 K |
| --- | --- | --- |
| 3.0 to 3.5 | 0.0000 | 0.0001 ± 0.0001 |
| 3.5 to 4.0 | 0.0000 | 0.0130 ± 0.0052 |
| 4.0 to 4.5 | 0.0466 | 0.0923 ± 0.0035 |
| 4.5 to 5.0 | 0.2077 | 0.3569 ± 0.0013 |
| 5.0 to 5.5 | 0.7101 | 0.8480 ± 0.0220 |
| 5.5 to 6.0 | 1.2772 | 1.2707 ± 0.0122 |
| 6.0 to 6.5 | 1.6325 | 1.5396 ± 0.0172 |
| 6.5 to 7.0 | 1.8237 | 1.7777 ± 0.0087 |
| 7.0 to 7.5 | 1.8665 | 1.7041 ± 0.0055 |
| 7.5 to 8.0 | 1.4333 | 1.4503 ± 0.0031 |

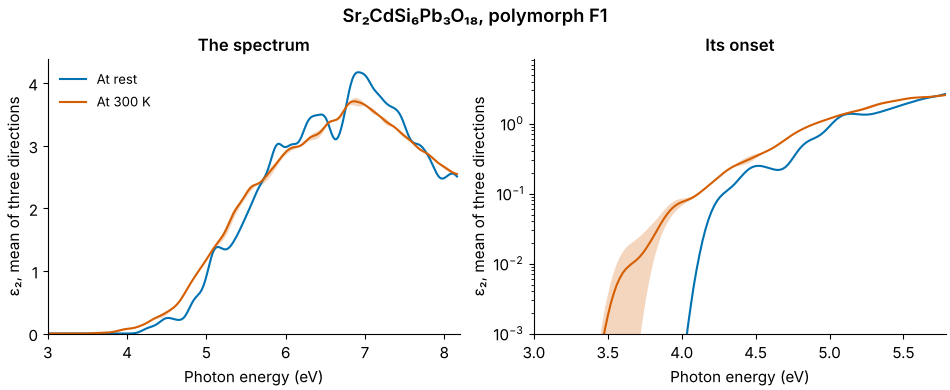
The imaginary part of the permittivity in a supercell of 120 atoms, at rest and displaced as at 300 K, on a linear and a logarithmic scale. The shading spans the two pairs of arrangements. Both curves have the same Gaussian smearing of 0.1 eV.

### Limits

The mesh's least gap at rest is 4.19 eV, against 4.20 eV at the wave vectors where the gap's shift is followed,
  and 4.12 eV on a later band path. A mesh this coarse can leave false peaks in either curve, and no finer one was tried.

The smallest areas can follow the smearing's tail and each arrangement's outermost levels, whose least gaps on the mesh are 3.91, 3.58, 3.89 and 3.87 eV. Those depend on the supercell's size, so these shifts aren't the gap's.

Electrons and holes don't interact, the gap is that of r²SCAN+rVV10, and spin–orbit coupling, thermal expansion and polar waves longer than the supercell are left out.

The bars are half the difference between two pairs of arrangements, and at least one in the last digit. They cover sampling alone, and two pairs can agree by chance.

The displacements are those of PET-MAD's harmonic phonons, and DFT's restoring work on them is 1.07 times the harmonic one.

### Wall time and hardware

VASP, r²SCAN+rVV10, self-consistent density and optical spectrum of a supercell of 120 atoms: 26 min of wall time in one run, on 60 virtual x86-64 CPUs of shared hosts, with one rank on each or on every other one
VASP, r²SCAN+rVV10, self-consistent density and optical spectrum of a supercell of 120 atoms: a median of 39 min of wall time each (31 to 47 over 4 runs, to the nearest minute), on 16 virtual x86-64 CPUs of shared hosts

Further known sources of error: the mesh of k-points or wave vectors.
